# Inelastic neutron scattering: TiMn2Se4O2, polymorph S10

The nominal charges in TiMn2Se4O2 are Ti +4, Mn +4, Se -2 and O -2.

The phonons here are calculated in the learned interatomic potential that was used for the structure search.

A neutron that creates a phonon loses that phonon's energy, so the scattering at each momentum transfer Q maps the spectrum. For one mode of angular frequency ω and eigenvector e, the strength is |Σ b·exp(−Q·U·Q/2)·(Q·e)/√m|²·(n + 1)·ħ/(2ω). Σ runs over the primitive cell's N atoms, b is the natural element's coherent scattering length in pymatgen's table, U the atom's mean square displacement, m its mass and n the mode's occupation. The dynamical matrix is taken at Q with the atoms' positions in its phases, so e already holds the phase factor through which the atoms interfere. S(Q, E) is the sum of the strengths in an energy bin, averaged over the directions of Q, and divided by N and by the bin's width. Modes under 0.1 THz are left out.

## Polymorph S10

The phonons are the learned potential's, from a supercell of 2160 atoms. In each of 40 shells of Q, 0.25 1/Å thick, 100 vectors were drawn at random. The table gives S(Q, E) in thousandths of fm² per meV and atom, averaged over ranges of Q in 1/Å. Empty rows are skipped. Below the optical modes the scattering comes from few of the vectors, and is the least sure. Warming fills the low modes, but its thermal factor also weakens every one-phonon line, so the warm spectrum can lie under the cold one at high energies.

| Energy (meV) | 20 K, Q 0 to 2 | 20 K, Q 2 to 4 | 20 K, Q 4 to 6 | 20 K, Q 6 to 8 | 20 K, Q 8 to 10 | 300 K, Q 2 to 10 |
| --- | --- | --- | --- | --- | --- | --- |
| 0.0 to 2.3 | 0.2 | 8.4 | 11.8 | 25.1 | 31.4 | 118.5 |
| 2.3 to 4.6 | 1.7 | 22.3 | 48.3 | 83.0 | 137.5 | 280.7 |
| 4.6 to 6.9 | 5.8 | 56.9 | 131.5 | 234.9 | 362.8 | 527.1 |
| 6.9 to 9.2 | 6.9 | 54.9 | 128.1 | 235.0 | 372.9 | 406.9 |
| 9.2 to 11.6 | 6.8 | 40.3 | 103.7 | 194.2 | 297.0 | 275.4 |
| 11.6 to 13.9 | 5.6 | 36.6 | 96.8 | 173.9 | 270.7 | 216.1 |
| 13.9 to 16.2 | 3.9 | 27.1 | 70.3 | 127.2 | 197.3 | 141.9 |
| 16.2 to 18.5 | 1.9 | 15.2 | 42.0 | 74.2 | 115.5 | 76.1 |
| 18.5 to 20.8 | 2.2 | 23.3 | 60.5 | 99.8 | 161.3 | 97.9 |
| 20.8 to 23.1 | 2.0 | 21.0 | 56.2 | 93.1 | 147.8 | 83.7 |
| 23.1 to 25.4 | 1.5 | 14.3 | 37.7 | 64.4 | 102.7 | 55.8 |
| 25.4 to 27.7 | 0.9 | 7.4 | 20.2 | 36.1 | 53.3 | 28.8 |
| 27.7 to 30.0 | 1.4 | 7.1 | 20.4 | 33.4 | 53.3 | 24.5 |
| 30.0 to 32.3 | 0.9 | 5.4 | 13.8 | 25.7 | 36.5 | 17.5 |
| 32.3 to 34.7 | 2.5 | 12.6 | 37.1 | 67.4 | 98.7 | 43.6 |
| 34.7 to 37.0 | 0.1 | 1.3 | 3.1 | 4.9 | 8.2 | 4.0 |
| 37.0 to 39.3 | 1.3 | 6.9 | 18.5 | 32.4 | 47.0 | 22.3 |
| 39.3 to 41.6 | 0.6 | 3.0 | 7.9 | 14.7 | 20.1 | 9.8 |
| 41.6 to 43.9 | 0.4 | 1.5 | 4.3 | 8.4 | 11.6 | 5.4 |
| 43.9 to 46.2 | 0.3 | 1.2 | 3.5 | 5.9 | 9.7 | 4.4 |
| 46.2 to 48.5 | 0.2 | 1.2 | 3.0 | 5.4 | 8.3 | 3.8 |
| 48.5 to 50.8 | 0.4 | 3.7 | 6.3 | 14.0 | 17.9 | 8.9 |
| 50.8 to 53.1 | 0.1 | 0.9 | 1.1 | 4.0 | 3.4 | 2.0 |
| 53.1 to 55.5 | 0.6 | 2.7 | 7.2 | 15.4 | 24.2 | 10.2 |
| 55.5 to 57.8 | 0.5 | 4.0 | 9.1 | 19.0 | 26.6 | 12.0 |
| 57.8 to 60.1 | 0.2 | 2.1 | 4.8 | 9.9 | 15.5 | 6.5 |
| 60.1 to 62.4 | 0.1 | 0.8 | 2.5 | 4.5 | 7.7 | 3.1 |
| 62.4 to 64.7 | 0.0 | 0.2 | 0.7 | 1.3 | 1.8 | 0.8 |
| 64.7 to 67.0 | 0.1 | 0.9 | 3.4 | 5.0 | 7.6 | 3.4 |
| 67.0 to 69.3 | 0.2 | 1.7 | 4.3 | 9.5 | 10.2 | 5.1 |
| 69.3 to 71.6 | 0.2 | 1.8 | 4.8 | 9.0 | 12.1 | 5.4 |
| 73.9 to 76.3 | 0.3 | 3.5 | 8.9 | 15.6 | 23.3 | 9.7 |
| 76.3 to 78.6 | 0.1 | 0.8 | 2.4 | 3.7 | 5.6 | 2.4 |
| 78.6 to 80.9 | 0.1 | 1.0 | 2.4 | 4.3 | 6.0 | 2.6 |
| 80.9 to 83.2 | 0.3 | 1.6 | 4.1 | 8.4 | 11.5 | 4.8 |
| 83.2 to 85.5 | 0.3 | 1.7 | 4.1 | 8.1 | 11.1 | 4.7 |
| 85.5 to 87.8 | 0.8 | 3.2 | 8.9 | 16.4 | 23.6 | 9.7 |
| 87.8 to 90.1 | 0.4 | 1.6 | 4.5 | 8.0 | 11.9 | 4.8 |

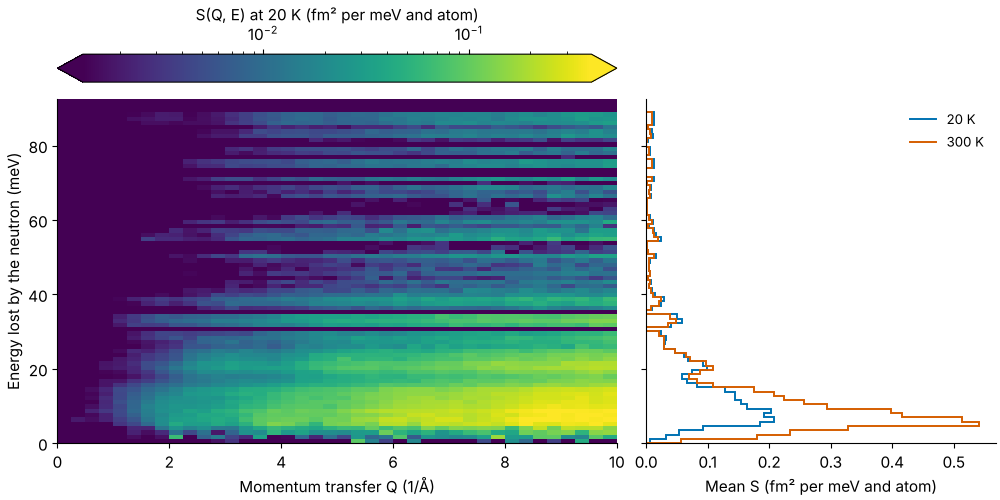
The coherent one-phonon scattering by a powder of S10 at 20 K (left, on a logarithmic scale), and its mean over Q from 2 to 10 1/Å at two temperatures (right). The speckle comes from sampling 100 vectors in each shell of Q.

These are the peaks of the mean spectrum at 20 K. A peak is a bin, 1.16 meV wide, that stands over three combined standard errors above the dip between it and any higher one. The search starts after the first bin that lies wholly above 0.1 THz, and at most the ten highest are listed.

| Energy (meV) | THz | S (fm² per meV and atom) | Standard error of S over ten batches of directions |
| --- | --- | --- | --- |
| 6.4 | 1.54 | 0.2080 | ±0.0037 |
| 20.2 | 4.89 | 0.0988 | ±0.0011 |
| 28.3 | 6.84 | 0.0324 | ±0.0006 |
| 32.9 | 7.96 | 0.0582 | ±0.0011 |
| 38.7 | 9.36 | 0.0284 | ±0.0007 |
| 50.3 | 12.15 | 0.0152 | ±0.0004 |
| 54.9 | 13.27 | 0.0238 | ±0.0010 |
| 71.1 | 17.18 | 0.0130 | ±0.0004 |
| 75.7 | 18.30 | 0.0133 | ±0.0002 |
| 87.2 | 21.09 | 0.0132 | ±0.0004 |

## Limits

As a test, six supercells were drawn from the harmonic phonons' own distribution of displacements, with zero-point motion. This is the rms force that the harmonic constants miss in them, as a share of the whole, at the first of 100, 300 and 600 K where it passes 40%. The test's supercell is smaller than the phonons', and has harmonic constants of its own. A large share need not shift an element's mean frequency much.

| T (K) | All atoms of S10 | O | Ti | Mn | Se |
| --- | --- | --- | --- | --- | --- |
| 600 | 40% | 34% | 36% | 51% | 43% |

The bars cover the sampling alone. Incoherent scattering, absorption, scattering by several phonons and the modes' widths are left out, as is which Q and E an instrument can reach. In S10 40% of the rms force at 600 K isn't harmonic, so its values at that temperature and above are rough. No separate long-range electric term is added to the phonons, so the splitting of longitudinal from transverse optical modes is missing at Γ and rough near it. The potential has no spins, and magnetic scattering is left out.
